# The statistical mechanics of Ge2Bi3Sb3F32

The nominal charges in Ge2Bi3Sb3F32 are Ge +4, Bi +3, Sb +5 and F -1. This works out the orderings within each of its polymorphs, which polymorph is lowest at each temperature, and whether it would split into other compounds. These energies come from a learned interatomic potential, not from DFT, and are for static structures at zero pressure. Heights are in meV per atom above the lowest state that the search found. A structure is given by its space group, its conventional cell in Å and degrees, and one atom of each site, with its Wyckoff position and fractional coordinates. Wave vectors and meshes refer to the primitive cell that was calculated, which isn't always the one printed. An atom's neighbours are those within 1.2 times the distance of its nearest, with each distance scaled by the two atoms' covalent radii, and any within the sum of those radii.

## Exchanges

The energy in eV to exchange two atoms and relax, from the cheapest to the dearest exchange tried:
In S1, in a cell of 40 atoms: Ge with Sb, 0.38 to 0.55; Ge with Bi, 5.46 to 5.60; Sb with Bi, 3.99 to 4.21.
In S2, in a cell of 40 atoms: Ge with Sb, 0.38 to 0.75; Ge with Bi, 5.68 to 5.91; Sb with Bi, 3.93 to 4.15.
In S3, in a cell of 40 atoms: Ge with Sb, 0.16 to 0.64; Ge with Bi, 5.30 to 5.77; Sb with Bi, 3.91 to 4.09.

## Framework F1

Framework F1 was taken from state S1. In its cell of 40 atoms, Ge and Sb share sites, which gives 10 arrangements. With the shared sites taken as alike it has space group P1, and 1 symmetry operations map the cell on itself. Symmetry leaves 10 distinct ones, and all were relaxed.

At 300 K, kT = 0.02585 eV. For F1, the 10 largest terms g exp(−ΔE/kT), with ΔE in eV for the cell of 40 atoms above its lowest ordering, and g the number of arrangements that an ordering stands for:
1 × exp(−0.0000/0.02585) = 1
1 × exp(−0.3012/0.02585) = 8.724e-06
1 × exp(−0.3798/0.02585) = 4.159e-07
1 × exp(−0.4264/0.02585) = 6.867e-08
1 × exp(−0.4463/0.02585) = 3.183e-08
1 × exp(−0.4753/0.02585) = 1.037e-08
1 × exp(−0.5470/0.02585) = 6.459e-10
1 × exp(−0.8406/0.02585) = 7.572e-15
1 × exp(−0.9796/0.02585) = 3.495e-17
1 × exp(−0.9990/0.02585) = 1.653e-17
Z = 1, so F = −kT ln Z = 0.0000 eV for the cell, or 0.00 meV/atom. The mean ΔE is 0.0000 eV, so S = ln Z + ⟨ΔE⟩/kT = 0.000 + 0.000 = 0.000 k for the cell, against ln 10 = 2.302 k for a random arrangement.

At 900 K, kT = 0.07756 eV. For F1, the 10 largest terms g exp(−ΔE/kT), with ΔE in eV for the cell of 40 atoms above its lowest ordering, and g the number of arrangements that an ordering stands for:
1 × exp(−0.0000/0.07756) = 1
1 × exp(−0.3012/0.07756) = 0.02059
1 × exp(−0.3798/0.07756) = 0.007464
1 × exp(−0.4264/0.07756) = 0.004095
1 × exp(−0.4463/0.07756) = 0.003169
1 × exp(−0.4753/0.07756) = 0.00218
1 × exp(−0.5470/0.07756) = 0.0008644
1 × exp(−0.8406/0.07756) = 1.964e-05
1 × exp(−0.9796/0.07756) = 3.269e-06
1 × exp(−0.9990/0.07756) = 2.547e-06
Z = 1.038, so F = −kT ln Z = -0.0029 eV for the cell, or -0.07 meV/atom. The mean ΔE is 0.0132 eV, so S = ln Z + ⟨ΔE⟩/kT = 0.038 + 0.170 = 0.208 k for the cell, against ln 10 = 2.302 k for a random arrangement.

For F1 against temperature: the mean energy and the free energy of the arrangements (meV/atom above the lowest state, without vibrations), their entropy and heat capacity (k per atom), the lowest ordering's share, and the Warren–Cowley parameters of nearest shared sites (Ge-Sb), which are negative where unlike neighbours are commoner than by chance. Where the atoms' sizes differ much, that shell can miss the longer bonds, and since the parameters are normalised by the overall composition they can then pass their usual bounds. An ordering's symmetry copies count as arrangements here. A random arrangement's entropy is 0.058 k per atom.
100 K: E 0.0, F 0.0, S 0.000, C 0.000, lowest 100%, α -0.56
200 K: E 0.0, F 0.0, S 0.000, C 0.000, lowest 100%, α -0.56
300 K: E 0.0, F 0.0, S 0.000, C 0.000, lowest 100%, α -0.56
450 K: E 0.0, F 0.0, S 0.000, C 0.001, lowest 100%, α -0.56
600 K: E 0.0, F 0.0, S 0.001, C 0.004, lowest 100%, α -0.56
750 K: E +0.1, F 0.0, S 0.002, C 0.011, lowest 98%, α -0.56
900 K: E +0.3, F -0.1, S 0.005, C 0.020, lowest 96%, α -0.55
1050 K: E +0.6, F -0.2, S 0.009, C 0.028, lowest 93%, α -0.54
1200 K: E +1.0, F -0.3, S 0.013, C 0.034, lowest 89%, α -0.52
1500 K: E +2.0, F -0.7, S 0.021, C 0.040, lowest 79%, α -0.48
1800 K: E +3.0, F -1.4, S 0.029, C 0.038, lowest 70%, α -0.45

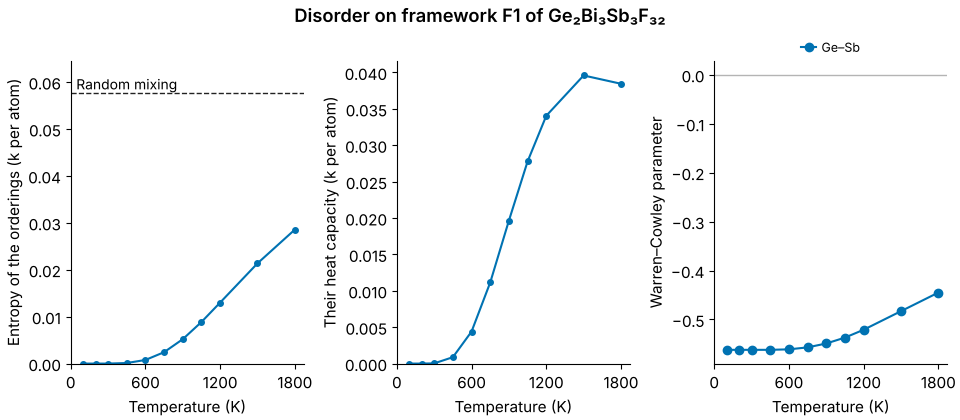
The orderings of framework F1 in equilibrium, without vibrations. Their entropy is 0.000 k per atom at 300 K and 0.005 at 900 K, against 0.058 for random mixing. A negative Warren–Cowley parameter means that unlike neighbours are commoner than by chance.

The lowest ordering of F1:
P1; a 8.364, b 9.137, c 9.198, α 80.3, β 70.4, γ 64.2
Ge 0.764 0.359 0.118
Ge 0.554 0.084 0.732
Bi 0.591 0.471 0.574
Bi 0.860 0.050 0.369
Bi 0.663 0.705 0.905
Sb 0.424 0.941 0.339
Sb 0.129 0.783 0.941
Sb 0.064 0.521 0.500
F 0.823 0.248 0.963
F 0.985 0.924 0.110
F 0.318 0.173 0.797
F 0.341 0.804 0.959
F 0.042 0.722 0.397
F 0.193 0.948 0.336
F 0.288 0.496 0.531
F 0.684 0.473 0.290
F 0.646 0.548 0.756
F 0.830 0.565 0.469
F 0.930 0.649 0.682
F 0.571 0.272 0.755
F 0.964 0.218 0.182
F 0.879 0.487 0.010
F 0.406 0.112 0.199
F 0.912 0.769 0.936
F 0.284 0.637 0.776
F 0.561 0.515 0.070
F 0.806 0.994 0.640
F 0.663 0.911 0.341
F 0.543 0.795 0.173
F 0.592 0.996 0.910
F 0.301 0.068 0.511
F 0.838 0.252 0.483
F 0.169 0.608 0.078
F 0.559 0.160 0.532
F 0.192 0.403 0.323
F 0.566 0.888 0.697
F 0.448 0.753 0.470
F 0.041 0.349 0.629
F 0.099 0.952 0.799
F 0.653 0.231 0.247
Ge has 6 F at 1.70–1.84 Å; Bi has 7 to 9 F at 2.16–2.59 Å (uncounted ones from 2.60); Sb has 6 F at 1.83–1.94 Å.
Volume 14.89 Å³/atom. Energy 0.0 meV/atom.

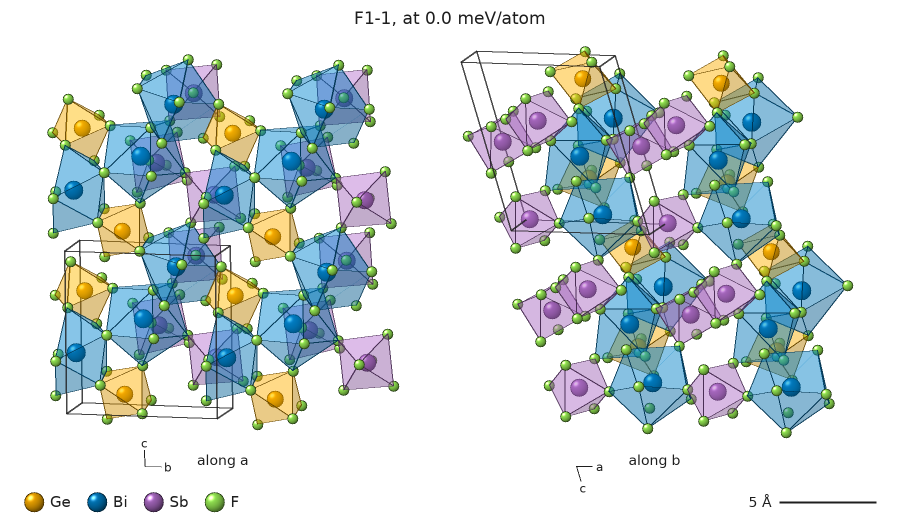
F1-1, at 0.0 meV/atom, seen along a (left) and along b (right), with its conventional cell outlined. Polyhedra are drawn round Ge, Bi and Sb.

The special quasirandom structure of F1, relaxed:
P1; a 8.209, b 9.150, c 9.376, α 81.0, β 70.3, γ 64.5
Ge 0.891 0.345 0.875
Ge 0.380 0.539 0.507
Bi 0.895 0.487 0.453
Bi 0.098 0.034 0.637
Bi 0.635 0.664 0.103
Sb 0.376 0.093 0.255
Sb 0.639 0.940 0.664
Sb 0.082 0.776 0.064
F 0.976 0.233 0.017
F 0.118 0.893 0.875
F 0.551 0.182 0.175
F 0.850 0.800 0.040
F 0.242 0.744 0.571
F 0.865 0.939 0.683
F 0.186 0.520 0.481
F 0.809 0.467 0.720
F 0.814 0.524 0.236
F 0.595 0.582 0.521
F 0.423 0.642 0.314
F 0.173 0.289 0.237
F 0.837 0.189 0.828
F 0.651 0.447 0.006
F 0.491 0.122 0.780
F 0.320 0.758 0.066
F 0.037 0.664 0.250
F 0.921 0.517 0.914
F 0.200 0.997 0.355
F 0.427 0.916 0.651
F 0.635 0.802 0.836
F 0.416 0.006 0.074
F 0.675 0.048 0.481
F 0.923 0.239 0.521
F 0.205 0.583 0.964
F 0.315 0.156 0.458
F 0.356 0.462 0.686
F 0.560 0.889 0.293
F 0.798 0.746 0.551
F 0.556 0.367 0.413
F 0.959 0.966 0.170
F 0.116 0.246 0.731
Ge has 6 F at 1.70–2.01 Å; Bi has 5 to 9 F at 2.12–2.52 Å (uncounted ones from 2.60); Sb has 6 F at 1.83–1.92 Å.
Volume 14.96 Å³/atom. Energy +10.6 meV/atom.

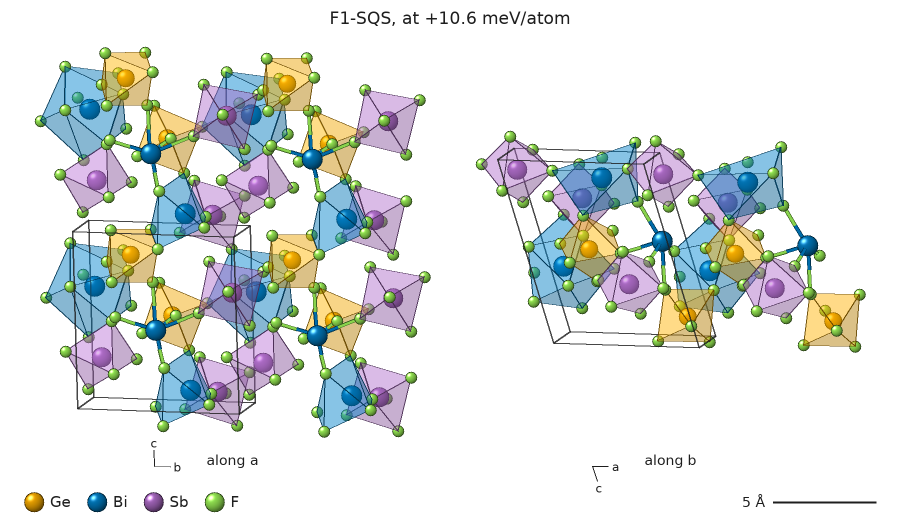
F1-SQS, at +10.6 meV/atom, seen along a (left) and along b (right), with its conventional cell outlined. Polyhedra are drawn round Ge, Bi and Sb where four to nine neighbours enclose it.

## Framework F2

Framework F2 was taken from state S2. In its cell of 40 atoms, Ge and Sb share sites, which gives 10 arrangements. With the shared sites taken as alike it has space group P1, and 1 symmetry operations map the cell on itself. Symmetry leaves 10 distinct ones, and all were relaxed.

At 300 K, kT = 0.02585 eV. For F2, the 10 largest terms g exp(−ΔE/kT), with ΔE in eV for the cell of 40 atoms above its lowest ordering, and g the number of arrangements that an ordering stands for:
1 × exp(−0.0000/0.02585) = 1
1 × exp(−0.3844/0.02585) = 3.492e-07
1 × exp(−0.3907/0.02585) = 2.734e-07
1 × exp(−0.4821/0.02585) = 7.957e-09
1 × exp(−0.5020/0.02585) = 3.682e-09
1 × exp(−0.5345/0.02585) = 1.05e-09
1 × exp(−0.6043/0.02585) = 7.045e-11
1 × exp(−0.6221/0.02585) = 3.544e-11
1 × exp(−0.7467/0.02585) = 2.855e-13
1 × exp(−0.8355/0.02585) = 9.216e-15
Z = 1, so F = −kT ln Z = 0.0000 eV for the cell, or 0.00 meV/atom. The mean ΔE is 0.0000 eV, so S = ln Z + ⟨ΔE⟩/kT = 0.000 + 0.000 = 0.000 k for the cell, against ln 10 = 2.302 k for a random arrangement.

At 900 K, kT = 0.07756 eV. For F2, the 10 largest terms g exp(−ΔE/kT), with ΔE in eV for the cell of 40 atoms above its lowest ordering, and g the number of arrangements that an ordering stands for:
1 × exp(−0.0000/0.07756) = 1
1 × exp(−0.3844/0.07756) = 0.007042
1 × exp(−0.3907/0.07756) = 0.006491
1 × exp(−0.4821/0.07756) = 0.001996
1 × exp(−0.5020/0.07756) = 0.001544
1 × exp(−0.5345/0.07756) = 0.001016
1 × exp(−0.6043/0.07756) = 0.000413
1 × exp(−0.6221/0.07756) = 0.0003285
1 × exp(−0.7467/0.07756) = 6.585e-05
1 × exp(−0.8355/0.07756) = 2.097e-05
Z = 1.019, so F = −kT ln Z = -0.0015 eV for the cell, or -0.04 meV/atom. The mean ΔE is 0.0079 eV, so S = ln Z + ⟨ΔE⟩/kT = 0.019 + 0.102 = 0.121 k for the cell, against ln 10 = 2.302 k for a random arrangement.

For F2 against temperature: the mean energy and the free energy of the arrangements (meV/atom above the lowest state, without vibrations), their entropy and heat capacity (k per atom), the lowest ordering's share, and the Warren–Cowley parameters of nearest shared sites (Ge-Sb), which are negative where unlike neighbours are commoner than by chance. Where the atoms' sizes differ much, that shell can miss the longer bonds, and since the parameters are normalised by the overall composition they can then pass their usual bounds. An ordering's symmetry copies count as arrangements here. A random arrangement's entropy is 0.058 k per atom.
100 K: E +0.2, F +0.2, S 0.000, C 0.000, lowest 100%, α -0.19
200 K: E +0.2, F +0.2, S 0.000, C 0.000, lowest 100%, α -0.19
300 K: E +0.2, F +0.2, S 0.000, C 0.000, lowest 100%, α -0.19
450 K: E +0.2, F +0.2, S 0.000, C 0.000, lowest 100%, α -0.19
600 K: E +0.2, F +0.2, S 0.000, C 0.002, lowest 100%, α -0.19
750 K: E +0.3, F +0.2, S 0.001, C 0.007, lowest 99%, α -0.19
900 K: E +0.4, F +0.2, S 0.003, C 0.014, lowest 98%, α -0.19
1050 K: E +0.7, F +0.1, S 0.006, C 0.023, lowest 96%, α -0.19
1200 K: E +1.0, F 0.0, S 0.009, C 0.031, lowest 93%, α -0.20
1500 K: E +2.0, F -0.3, S 0.018, C 0.043, lowest 85%, α -0.20
1800 K: E +3.2, F -0.9, S 0.026, C 0.045, lowest 75%, α -0.21

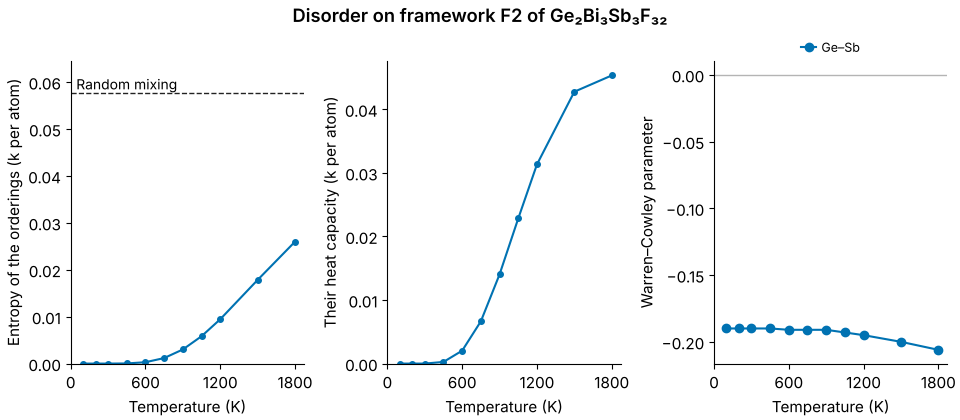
The orderings of framework F2 in equilibrium, without vibrations. Their entropy is 0.000 k per atom at 300 K and 0.003 at 900 K, against 0.058 for random mixing. A negative Warren–Cowley parameter means that unlike neighbours are commoner than by chance.

The lowest ordering of F2:
P1; a 8.109, b 9.276, c 9.410, α 79.4, β 64.6, γ 67.5
Ge 0.319 0.101 0.320
Ge 0.890 0.274 0.998
Bi 0.879 0.407 0.627
Bi 0.800 0.117 0.365
Bi 0.386 0.324 0.988
Sb 0.368 0.545 0.545
Sb 0.024 0.689 0.164
Sb 0.666 0.904 0.749
F 0.763 0.787 0.210
F 0.916 0.084 0.089
F 0.797 0.828 0.880
F 0.635 0.294 0.056
F 0.503 0.335 0.474
F 0.533 0.110 0.323
F 0.140 0.516 0.565
F 0.255 0.309 0.254
F 0.603 0.431 0.807
F 0.104 0.109 0.289
F 0.320 0.447 0.748
F 0.741 0.703 0.675
F 0.102 0.791 0.973
F 0.046 0.516 0.068
F 0.444 0.076 0.108
F 0.137 0.241 0.955
F 0.851 0.461 0.912
F 0.295 0.571 0.113
F 0.559 0.996 0.597
F 0.022 0.842 0.275
F 0.595 0.117 0.805
F 0.430 0.894 0.896
F 0.362 0.911 0.376
F 0.605 0.553 0.531
F 0.815 0.331 0.199
F 0.889 0.936 0.581
F 0.416 0.611 0.339
F 0.808 0.255 0.534
F 0.170 0.182 0.510
F 0.228 0.736 0.639
F 0.942 0.209 0.808
F 0.966 0.576 0.357
Ge has 6 F at 1.69–1.86 Å; Bi has 5 or 9 F at 2.10–2.64 Å (uncounted ones from 2.56); Sb has 6 F at 1.84–1.94 Å.
Volume 14.77 Å³/atom. Energy +0.2 meV/atom.

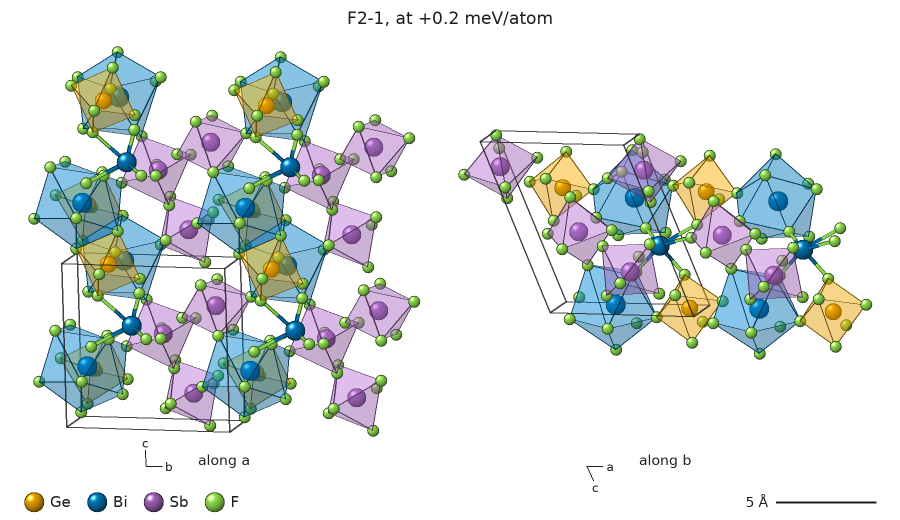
F2-1, at +0.2 meV/atom, seen along a (left) and along b (right), with its conventional cell outlined. Polyhedra are drawn round Ge, Bi and Sb where four to nine neighbours enclose it.

The special quasirandom structure of F2, relaxed:
P1; a 8.222, b 9.084, c 9.435, α 81.4, β 66.8, γ 67.8
Ge 0.369 0.896 0.319
Ge 0.591 0.101 0.744
Bi 0.543 0.560 0.596
Bi 0.806 0.908 0.405
Bi 0.614 0.700 0.978
Sb 0.101 0.726 0.002
Sb 0.085 0.457 0.562
Sb 0.804 0.314 0.155
F 0.011 0.217 0.212
F 0.993 0.930 0.084
F 0.355 0.185 0.840
F 0.308 0.707 0.059
F 0.023 0.671 0.490
F 0.155 0.888 0.324
F 0.277 0.490 0.604
F 0.497 0.691 0.244
F 0.569 0.573 0.807
F 0.607 0.890 0.296
F 0.916 0.550 0.757
F 0.616 0.287 0.652
F 0.922 0.219 0.965
F 0.867 0.498 0.072
F 0.442 0.934 0.109
F 0.886 0.770 0.952
F 0.215 0.519 0.932
F 0.588 0.427 0.105
F 0.831 0.993 0.607
F 0.700 0.158 0.263
F 0.585 0.895 0.804
F 0.679 0.105 0.879
F 0.275 0.088 0.376
F 0.874 0.445 0.528
F 0.981 0.665 0.205
F 0.545 0.067 0.570
F 0.246 0.398 0.363
F 0.672 0.744 0.540
F 0.347 0.801 0.502
F 0.129 0.259 0.648
F 0.232 0.787 0.804
F 0.678 0.422 0.350
Ge has 6 F at 1.69–1.90 Å; Bi has 6 to 9 F at 2.11–2.63 Å (uncounted ones from 2.61); Sb has 6 F at 1.83–1.93 Å.
Volume 15.00 Å³/atom. Energy +12.2 meV/atom.

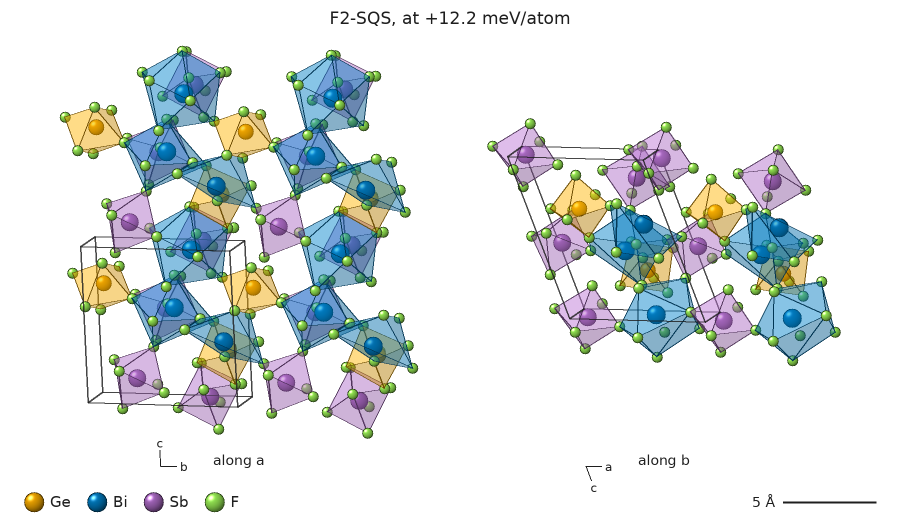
F2-SQS, at +12.2 meV/atom, seen along a (left) and along b (right), with its conventional cell outlined. Polyhedra are drawn round Ge, Bi and Sb.

## Framework F3

Framework F3 was taken from state S3. In its cell of 40 atoms, Ge and Sb share sites, which gives 10 arrangements. With the shared sites taken as alike it has space group P1, and 1 symmetry operations map the cell on itself. Symmetry leaves 10 distinct ones, and all were relaxed.

At 300 K, kT = 0.02585 eV. For F3, the 10 largest terms g exp(−ΔE/kT), with ΔE in eV for the cell of 40 atoms above its lowest ordering, and g the number of arrangements that an ordering stands for:
1 × exp(−0.0000/0.02585) = 1
1 × exp(−0.1614/0.02585) = 0.001941
1 × exp(−0.1910/0.02585) = 0.0006185
1 × exp(−0.3434/0.02585) = 1.703e-06
1 × exp(−0.4108/0.02585) = 1.254e-07
1 × exp(−0.4933/0.02585) = 5.167e-09
1 × exp(−0.6439/0.02585) = 1.523e-11
1 × exp(−0.9844/0.02585) = 2.903e-17
1 × exp(−1.1072/0.02585) = 2.515e-19
1 × exp(−1.4548/0.02585) = 3.634e-25
Z = 1.003, so F = −kT ln Z = -0.0001 eV for the cell, or 0.00 meV/atom. The mean ΔE is 0.0004 eV, so S = ln Z + ⟨ΔE⟩/kT = 0.003 + 0.017 = 0.019 k for the cell, against ln 10 = 2.302 k for a random arrangement.

At 900 K, kT = 0.07756 eV. For F3, the 10 largest terms g exp(−ΔE/kT), with ΔE in eV for the cell of 40 atoms above its lowest ordering, and g the number of arrangements that an ordering stands for:
1 × exp(−0.0000/0.07756) = 1
1 × exp(−0.1614/0.07756) = 0.1247
1 × exp(−0.1910/0.07756) = 0.0852
1 × exp(−0.3434/0.07756) = 0.01194
1 × exp(−0.4108/0.07756) = 0.005005
1 × exp(−0.4933/0.07756) = 0.001729
1 × exp(−0.6439/0.07756) = 0.0002479
1 × exp(−0.9844/0.07756) = 3.073e-06
1 × exp(−1.1072/0.07756) = 6.312e-07
1 × exp(−1.4548/0.07756) = 7.136e-09
Z = 1.229, so F = −kT ln Z = -0.0160 eV for the cell, or -0.40 meV/atom. The mean ΔE is 0.0355 eV, so S = ln Z + ⟨ΔE⟩/kT = 0.206 + 0.457 = 0.663 k for the cell, against ln 10 = 2.302 k for a random arrangement.

For F3 against temperature: the mean energy and the free energy of the arrangements (meV/atom above the lowest state, without vibrations), their entropy and heat capacity (k per atom), the lowest ordering's share, and the Warren–Cowley parameters of nearest shared sites (Ge-Sb), which are negative where unlike neighbours are commoner than by chance. Where the atoms' sizes differ much, that shell can miss the longer bonds, and since the parameters are normalised by the overall composition they can then pass their usual bounds. An ordering's symmetry copies count as arrangements here. A random arrangement's entropy is 0.058 k per atom.
100 K: E +2.1, F +2.1, S 0.000, C 0.000, lowest 100%, α -0.04
200 K: E +2.1, F +2.1, S 0.000, C 0.000, lowest 100%, α -0.04
300 K: E +2.2, F +2.1, S 0.000, C 0.003, lowest 100%, α -0.04
450 K: E +2.2, F +2.1, S 0.003, C 0.011, lowest 98%, α -0.05
600 K: E +2.4, F +2.1, S 0.007, C 0.019, lowest 93%, α -0.07
750 K: E +2.7, F +1.9, S 0.012, C 0.023, lowest 88%, α -0.09
900 K: E +3.0, F +1.7, S 0.017, C 0.026, lowest 81%, α -0.12
1050 K: E +3.4, F +1.5, S 0.021, C 0.026, lowest 75%, α -0.15
1200 K: E +3.7, F +1.2, S 0.024, C 0.026, lowest 70%, α -0.17
1500 K: E +4.4, F +0.5, S 0.030, C 0.024, lowest 60%, α -0.22
1800 K: E +5.0, F -0.3, S 0.034, C 0.022, lowest 53%, α -0.25

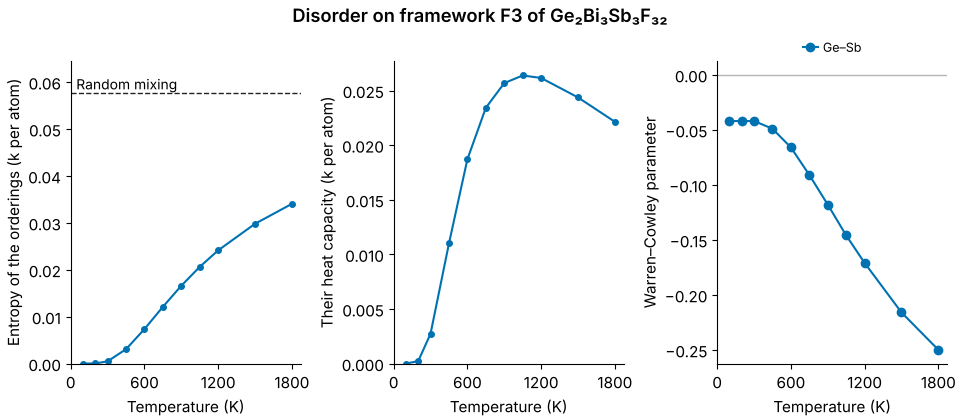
The orderings of framework F3 in equilibrium, without vibrations. Their entropy is 0.000 k per atom at 300 K and 0.017 at 900 K, against 0.058 for random mixing. A negative Warren–Cowley parameter means that unlike neighbours are commoner than by chance.

The lowest ordering of F3:
P1; a 8.079, b 9.213, c 9.625, α 77.5, β 66.2, γ 64.8
Ge 0.165 0.552 0.439
Ge 0.181 0.660 0.774
Bi 0.732 0.455 0.446
Bi 0.101 0.138 0.592
Bi 0.238 0.384 0.058
Sb 0.606 0.052 0.691
Sb 0.842 0.226 0.059
Sb 0.468 0.908 0.261
F 0.225 0.837 0.700
F 0.954 0.131 0.868
F 0.470 0.756 0.164
F 0.090 0.233 0.022
F 0.184 0.364 0.550
F 0.345 0.106 0.708
F 0.407 0.518 0.408
F 0.514 0.203 0.836
F 0.945 0.501 0.190
F 0.812 0.332 0.651
F 0.251 0.442 0.272
F 0.576 0.746 0.396
F 0.258 0.622 0.941
F 0.161 0.464 0.844
F 0.589 0.895 0.845
F 0.596 0.229 0.089
F 0.744 0.317 0.248
F 0.943 0.757 0.878
F 0.433 0.066 0.382
F 0.869 0.018 0.662
F 0.345 0.081 0.145
F 0.713 0.900 0.137
F 0.701 0.914 0.539
F 0.913 0.569 0.482
F 0.777 0.427 0.962
F 0.216 0.932 0.411
F 0.098 0.649 0.618
F 0.023 0.250 0.388
F 0.618 0.226 0.542
F 0.110 0.734 0.343
F 0.930 0.027 0.153
F 0.430 0.550 0.666
Ge has 6 F at 1.70–1.91 Å; Bi has 5 to 9 F at 2.09–2.59 Å (uncounted ones from 2.60); Sb has 6 F at 1.83–1.92 Å.
Volume 14.80 Å³/atom. Energy +2.1 meV/atom.

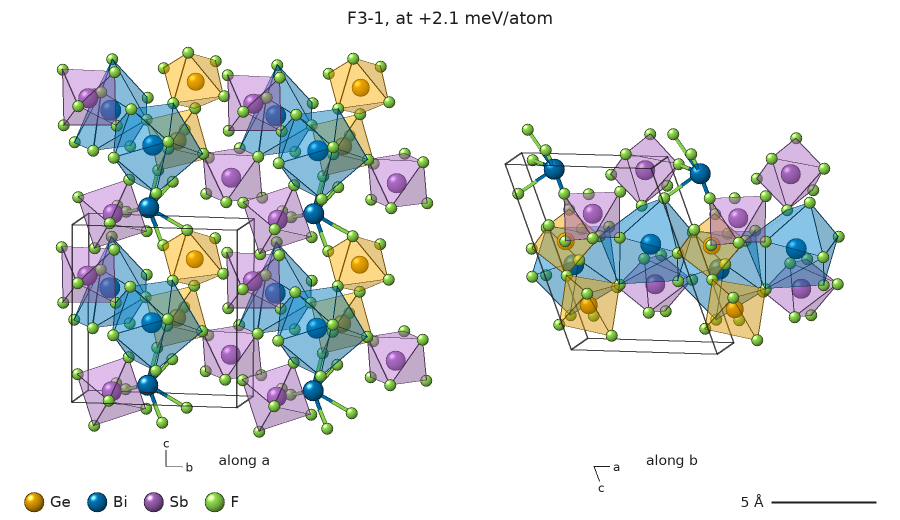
F3-1, at +2.1 meV/atom, seen along a (left) and along b (right), with its conventional cell outlined. Polyhedra are drawn round Ge, Bi and Sb where four to nine neighbours enclose it.

The special quasirandom structure of F3, relaxed:
P1; a 8.166, b 9.387, c 9.529, α 78.9, β 65.7, γ 66.2
Ge 0.779 0.303 0.171
Ge 0.112 0.752 0.956
Bi 0.580 0.566 0.583
Bi 0.819 0.878 0.392
Bi 0.642 0.690 0.904
Sb 0.134 0.444 0.542
Sb 0.333 0.953 0.320
Sb 0.612 0.123 0.742
F 0.806 0.132 0.299
F 0.952 0.852 0.148
F 0.383 0.285 0.829
F 0.335 0.736 0.997
F 0.083 0.638 0.428
F 0.140 0.900 0.306
F 0.340 0.474 0.556
F 0.517 0.801 0.171
F 0.632 0.506 0.802
F 0.748 0.688 0.374
F 0.964 0.573 0.715
F 0.706 0.271 0.603
F 0.014 0.244 0.061
F 0.732 0.489 0.055
F 0.325 0.104 0.166
F 0.905 0.765 0.927
F 0.282 0.660 0.773
F 0.622 0.265 0.127
F 0.839 0.954 0.637
F 0.541 0.987 0.338
F 0.513 0.972 0.871
F 0.726 0.128 0.871
F 0.152 0.089 0.475
F 0.914 0.439 0.521
F 0.132 0.578 0.055
F 0.535 0.092 0.591
F 0.295 0.338 0.363
F 0.624 0.756 0.653
F 0.361 0.790 0.471
F 0.145 0.274 0.675
F 0.112 0.930 0.876
F 0.698 0.418 0.324
Ge has 5 or 6 F at 1.68–1.96 Å; Bi has 6 to 8 F at 2.13–2.57 Å (uncounted ones from 2.61); Sb has 6 F at 1.83–1.93 Å.
Volume 15.22 Å³/atom. Energy +6.1 meV/atom.

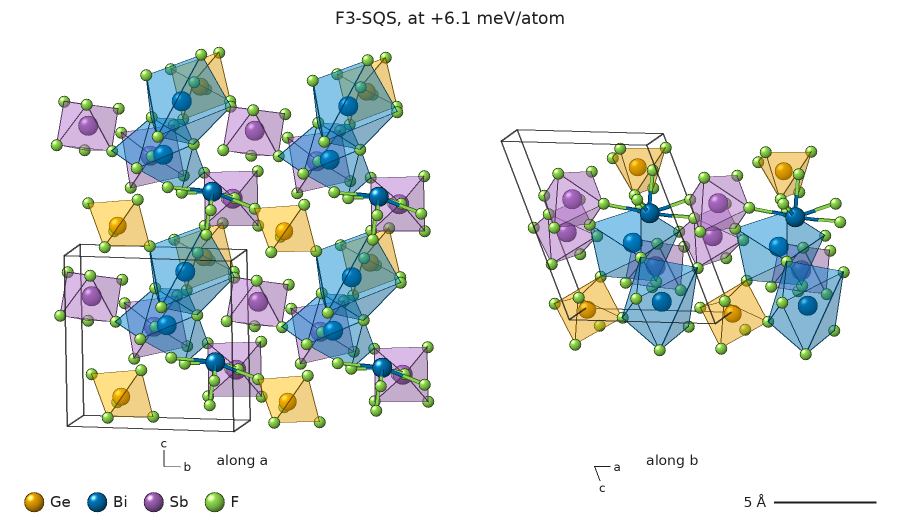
F3-SQS, at +6.1 meV/atom, seen along a (left) and along b (right), with its conventional cell outlined. Polyhedra are drawn round Ge, Bi and Sb where four to nine neighbours enclose it.

## Competing phases

78 phases of these elements were relaxed in the same potential. They are known or predicted structures, some with an element swapped. The lowest mixture of them with the composition Ge2Bi3Sb3F32, by shares of the atoms, with formation energies in eV per atom:
0.3000 of SbF5 (I4/m), -2.2978
0.4500 of GeBiF7 (P21), -2.5092
0.2500 of BiSbF8 (P21/m), -2.3548
The mixture's formation energy is -2.4072 and that of the lowest state of Ge2Bi3Sb3F32 is -2.4057 eV per atom, so the crystal lies 1.5 meV/atom above the mixture at 0 K, without zero-point energy. At 0 K in this potential, Ge2Bi3Sb3F32 is unstable against decomposition into SbF5, GeBiF7 and BiSbF8. A competing phase that the list lacks would raise that height.

Other phases, with the space group that each started in, its formation energy in eV per atom and its height in meV per atom above that mixture's plane, which isn't unique, as the mixture has fewer phases than elements:
Sb7F29 (P21/c) -2.367, 0
SbF4 (P21/c) -2.380, +1
SbF5 (C2/c) -2.294, +4
SbF5 (P-1) -2.294, +4
Sb11F43 (P21/c) -2.383, +6
SbF5 (P21/c) -2.290, +8
Sb4F15 (Pca21) -2.388, +19
GeF4 (I-43m) -2.532, +32
Sb2F7 (P21/m) -2.396, +40
GeF4 (Cmce) -2.508, +57
GeF4 (I4/mmm) -2.491, +73
BiF3 (Pnma) -2.344, +96
BiF3 (Ama2) -2.331, +109
SbF3 (Ama2) -2.393, +112
SbF3 (Pnma) -2.383, +122
SbF3 (Pna21) -2.380, +126
BiSb3F20 (C2) -2.156, +131
BiF3 (P63/mmc) -2.295, +145
Bi2F7 (P21/m) -2.135, +243
Bi4F15 (R-3c) -2.018, +334
SbF6 (P212121) -1.904, +335
GeF3 (P-1) -2.391, +344
GeF3 (Fm-3m) -2.380, +354
GeF3 (P42/mcm) -2.363, +372
BiF4 (I41/amd) -1.924, +405
Ge3F8 (P21/c) -2.360, +452
Sb2F13 (P-1) -1.749, +466
BiF5 (I4/m) -1.709, +546
BiF5 (P-1) -1.700, +554
BiF5 (P21/c) -1.690, +564
Ge5F12 (P21/c) -2.286, +599
Ge7F16 (Cc) -2.249, +670
GeF2 (P212121) -2.139, +879
GeF2 (P41212) -2.139, +879
GeF2 (Pnma) -2.135, +883
Bi2F13 (P-1) -1.265, +916
F2 (C2/c) 0.000, +1883
F2 (Cmce) 0.001, +1884
F2 (C2/m) 0.002, +1885
Bi (R-3m) 0.000, +4111
Bi (P21/m) 0.022, +4133
Bi11Sb (Cm) 0.005, +4138
Bi9Sb (Cm) 0.006, +4143
Bi (P21/m) 0.038, +4149
Bi7Sb (Cm) 0.007, +4151
Bi (R-3m) 0.043, +4154
Bi5Sb (C2/m) 0.009, +4163
Bi13Sb3 (Pm) 0.012, +4172
Bi3Sb (R3m) 0.016, +4192
Bi7Sb3 (R3m) 0.019, +4208
Bi2Sb (Cc) 0.019, +4216
Bi5Sb3 (Cm) 0.021, +4229
Bi3Sb2 (Cm) 0.022, +4237
Bi7Sb5 (Cm) 0.022, +4242
BiSb (R3m) 0.025, +4266
Bi5Sb7 (Cm) 0.022, +4284
Bi2Sb3 (Cm) 0.021, +4288
BiSb2 (Cm) 0.020, +4304
BiSb3 (R-3m) 0.014, +4320
BiSb3 (Pmm2) 0.025, +4331
BiSb5 (Cc) 0.011, +4338
BiSb7 (Pm) 0.009, +4348
BiSb9 (Cm) 0.007, +4352
BiSb11 (Cm) 0.006, +4355
BiSb15 (P1) 0.005, +4359
Sb (R-3m) 0.000, +4371
Sb (Pmma) 0.044, +4414
Sb (Pm-3m) 0.044, +4414
Ge (Fd-3m) 0.000, +5289
Ge (P63/mmc) 0.008, +5297
Ge (P63/mmc) 0.018, +5306

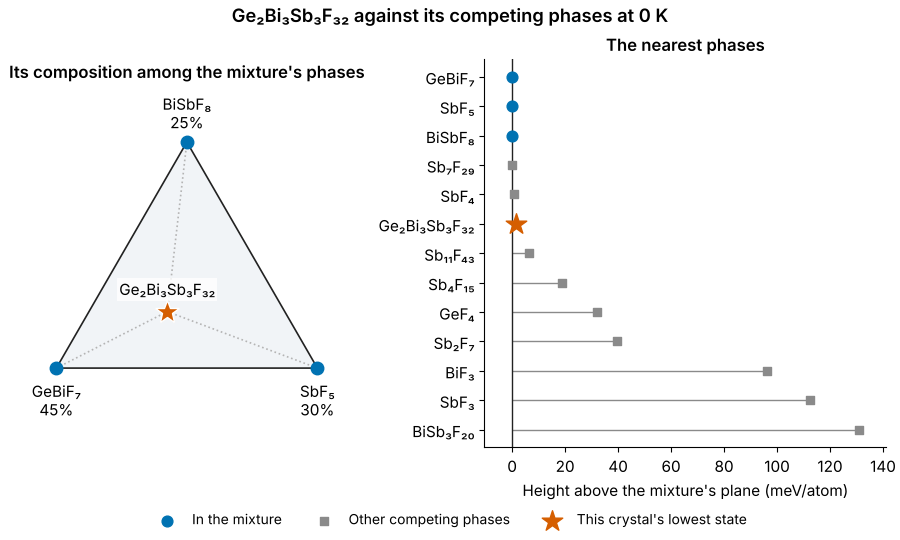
At 0 K the lowest state of Ge2Bi3Sb3F32 lies 1.5 meV/atom above the lowest mixture of the competing phases that were tried, which by shares of the atoms is 45% GeBiF7, 30% SbF5 and 25% BiSbF8. On the right, the lowest form of each nearby phase is set against a plane through the mixture's energies. With fewer phases than elements that plane isn't unique, so the other phases' heights depend on its choice.

## The polymorphs against temperature

A polymorph is one ordered structure, or one framework with all its orderings, and states of nearly the same structure count as one. Its free energy is its static energy, with the free energy of its own orderings if it has any, plus harmonic vibrations, which for a framework are interpolated between those of up to three orderings. The symmetry copies of a framework's lowest ordering don't count as entropy in it, though some may remain where its symmetry wasn't found. Polymorphs don't mix: at each temperature the crystal takes the one of lowest free energy. The harmonic estimate flatters floppy frameworks, above all when hot, and knows nothing of melting. Orderings are worked out for only a few frameworks at most, so any other polymorph has no entropy of mixing, and its free energy is an upper bound.

The polymorphs in order of free energy at 300 K, with the space group (at a tolerance of its own, so it can differ from the other tables') and the volume in Å³/atom of the lowest state, and the energy in meV per atom above the products: static, and then the free energy at 100, 300, 600 and 900 K:
F2, P1, 14.77: +1.7; +2.1, +5.6, +33.8, +101.9 (orderings of one framework)
F1, P1, 14.89: +1.5; +1.9, +5.6, +34.0, +102.2 (orderings of one framework)
S10, P1, 15.30: +4.9; +4.3, +6.0, +31.5, +97.0
S5, P1, 15.16: +3.8; +3.5, +6.2, +33.0, +99.9
S4, P1, 14.91: +3.7; +3.6, +6.8, +34.2, +101.8
S38, P1, 15.77: +7.7; +6.4, +7.3, +31.1, +95.0
S30, P1, 15.10: +7.4; +6.3, +7.6, +32.1, +96.7
S39, P1, 15.56: +7.7; +6.7, +7.9, +32.4, +96.9
S37, P1, 15.19: +7.6; +6.5, +8.0, +32.6, +97.4
S9, P1, 14.43: +4.9; +5.1, +8.1, +35.5, +103.0
S6, P1, 14.86: +4.3; +4.7, +8.3, +36.5, +104.9
F3, P1, 14.80: +3.6; +4.2, +8.3, +36.6, +103.1 (orderings of one framework)
S11, P1, 14.64: +5.2; +5.3, +8.4, +35.9, +103.5
S8, P1, 15.48: +4.8; +5.1, +8.5, +36.5, +104.6
S45, P1, 15.79: +8.0; +7.2, +8.6, +33.3, +98.2
S52, P1, 15.49: +8.3; +7.4, +8.8, +33.5, +98.3
S65, P1, 14.86: +8.6; +7.7, +8.8, +33.2, +97.6
S7, P1, 14.39: +4.6; +5.0, +9.1, +38.0, +107.0
S12, P1, 14.92: +5.3; +5.6, +9.2, +37.5, +105.9
S82, P1, 14.72: +9.2; +8.3, +9.4, +33.8, +98.2
S76, P1, 14.23: +9.1; +8.3, +10.0, +35.1, +100.3
S199, P1, 15.88: +12.7; +11.3, +11.6, +34.6, +97.7 (soft modes, so its free energy is rough)
S344, P1, 15.56: +15.2; +13.2, +12.6, +34.1, +95.7 (soft modes, so its free energy is rough)
S227, P1, 15.08: +13.4; +12.3, +13.6, +38.1, +102.8
S971, P1, 16.16: +25.0; +22.3, +19.9, +38.7, +97.6 (soft modes, so its free energy is rough)
S802, P1, 14.48: +22.6; +21.9, +23.0, +47.4, +111.9 (vibrations borrowed from the most alike state)
S883, P1, 15.93: +23.7; +23.7, +26.8, +54.2, +121.7 (vibrations borrowed from the most alike state)
S980, P1, 14.00: +25.1; +24.9, +27.0, +52.9, +118.9 (vibrations borrowed from the most alike state)

Would Ge2Bi3Sb3F32 split into other compounds? At each temperature in K, its lowest polymorph, that polymorph's free energy in meV per atom above the products', so that it splits where this is positive, and the reaction:
0 (static): S1, +1.5; Ge2Bi3Sb3F32 → 2 SbF5 + 2 GeBiF7 + BiSbF8
100: F1, +1.9; Ge2Bi3Sb3F32 → 2 SbF5 + 2 GeBiF7 + BiSbF8
200: F1, +1.6; Ge2Bi3Sb3F32 → 2 SbF5 + 2 GeBiF7 + BiSbF8
300: F2, +5.6; Ge2Bi3Sb3F32 → 3 BiSbF8 + 2 GeF4 (gas)
450: S10, +19.0; Ge2Bi3Sb3F32 → 3 BiSbF8 + 2 GeF4 (gas)
600: S38, +31.1; Ge2Bi3Sb3F32 → 3 BiSbF8 + 2 GeF4 (gas)
750: S38, +62.9; Ge2Bi3Sb3F32 → 3 BiF3 + 2 GeF4 (gas) + 3 SbF5 (gas)
900: S38, +95.0; Ge2Bi3Sb3F32 → 3 BiF3 + 2 GeF4 (gas) + 3 SbF5 (gas)

In this potential, at 100 and 200 K Ge2Bi3Sb3F32 is within 5 meV/atom of BiSbF8, GeBiF7 and SbF5, which is taken as too close to call; at 300, 450 and 600 K it is unstable, and would split into BiSbF8 and GeF4 gas; at 750 and 900 K it is unstable, and would split into BiF3, GeF4 gas and SbF5 gas. The products are the lowest mixture of the competing phases at each temperature, as ordered harmonic solids or ideal gases at 1 bar. There are no liquids, so a temperature at which a gas appears is rough. They form no solid solutions, which flatters a hot crystal. Nothing here says how fast it would split. Among the products at 0 K, SbF5, GeBiF7 and BiSbF8 came from a known structure with an element swapped. SbF5 and BiSbF8 had over 1% of imaginary modes in a small supercell, which were counted as real, so the products' free energy is rough.

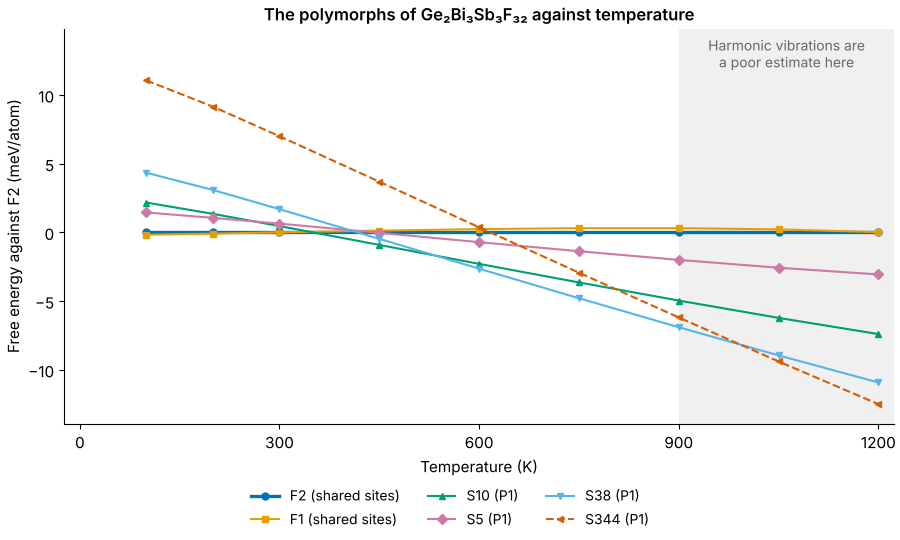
The free energies of the 6 polymorphs that come nearest to the lowest at some temperature up to 900 K, each with harmonic vibrations and any orderings of its own. The lowest is F1 from 100 to 200 K, F2 at 300 K, S10 at 450 K and S38 from 600 to 900 K. The next is F1 at 300 K, 0.0 meV/atom higher, and S344 at 900 K, 0.7 meV/atom higher. Dashed lines are rough: S344 owes much to soft modes, where the harmonic estimate is poor.

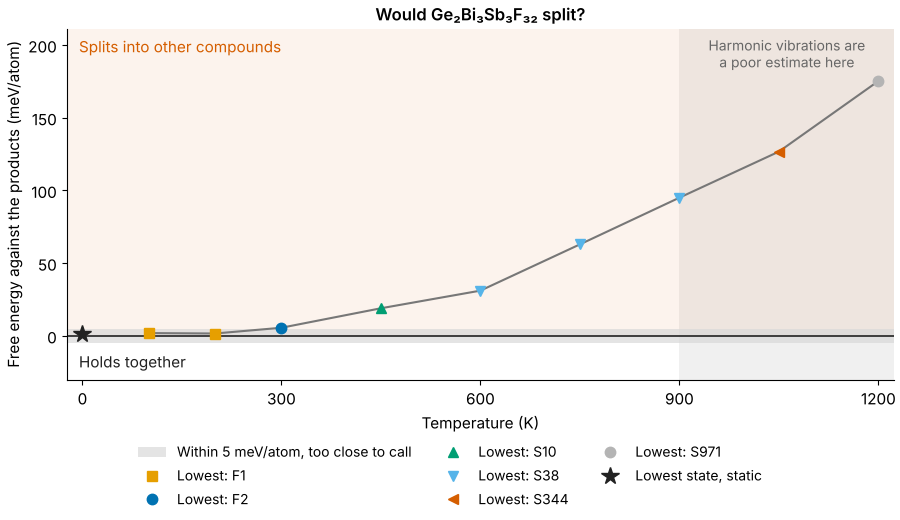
The free energy of the lowest polymorph against the lowest products at each temperature, in the learned potential with harmonic vibrations on both sides. It lies at +5.6 meV/atom at 300 K and +95.0 at 900 K. The products are BiSbF8 and GeF4 gas at 300 K, and BiF3, GeF4 gas and SbF5 gas at 900 K. By 1200 K they are BiF3 gas, GeF4 gas and SbF5 gas. They form no solid solutions, and nothing is allowed to melt.
